# The electronic structure of Ti6Sn2PbBr36, state by state (part 2 of 2)

The nominal charges in Ti6Sn2PbBr36 are Ti +4, Sn +4, Pb +4 and Br -1. A search with a learned interatomic potential found its low states, of which a few were chosen to stand for the rest. The states were relaxed in DFT (VASP 6.6.1, r²SCAN+rVV10, PAW, a cutoff of 600 eV, no spin-orbit coupling and no U), keeping their symmetry. They were picked by the potential's energies, as the lowest states of the close polymorphs and of some unlike ones, with samples of the orderings, so some low states are left out. The relaxations used a coarser k-mesh than the final energies and bands. A structure is given by its space group, its conventional cell in Å and degrees, and one atom of each site, with its Wyckoff position and fractional coordinates. Wave vectors and meshes refer to the primitive cell that was calculated, which isn't always the one printed. An atom's neighbours are those within 1.2 times the distance of its nearest, with each distance scaled by the two atoms' covalent radii, and any within the sum of those radii.

F2-3, an ordering of polymorph F2, has 45 atoms in the cell that was calculated.
Its relaxation, from the learned potential's structure, with the volume in Å³/atom, the pressure in GPa, the largest force in eV/Å and the energy in meV/atom above the last step's:
34.001 +0.68 0.410 +1.73
34.686 +0.51 0.403 +1.27
34.786 +0.03 0.030 -0.01
34.675 +0.01 0.016 0.00
Relaxed:
P1; a 10.957, b 13.123, c 13.137, α 79.9, β 65.4, γ 65.3
Ti 0.831 0.168 0.167
Ti 0.500 0.501 0.501
Ti 0.167 0.832 0.833
Ti 0.833 0.832 0.501
Ti 0.167 0.500 0.167
Ti 0.834 0.501 0.833
Sn 0.499 0.834 0.166
Sn 0.166 0.167 0.499
Pb 0.499 0.166 0.834
Br 0.544 0.659 0.500
Br 0.450 0.166 0.660
Br 0.630 0.168 0.326
Br 0.381 0.000 0.498
Br 0.210 0.991 0.832
Br 0.124 0.499 0.008
Br 0.298 0.500 0.659
Br 0.035 0.342 0.833
Br 0.875 0.327 0.167
Br 0.791 0.833 0.341
Br 0.966 0.832 0.992
Br 0.714 0.668 0.167
Br 0.550 0.339 0.835
Br 0.451 0.833 0.000
Br 0.631 0.831 0.659
Br 0.370 0.674 0.833
Br 0.210 0.658 0.167
Br 0.116 0.167 0.333
Br 0.274 0.167 0.005
Br 0.033 0.009 0.167
Br 0.876 0.991 0.501
Br 0.790 0.501 0.674
Br 0.965 0.499 0.325
Br 0.702 0.342 0.501
Br 0.548 0.001 0.166
Br 0.456 0.501 0.342
Br 0.631 0.502 0.991
Br 0.369 0.341 0.167
Br 0.215 0.333 0.498
Br 0.125 0.831 0.675
Br 0.284 0.834 0.333
Br 0.036 0.674 0.500
Br 0.878 0.659 0.832
Br 0.789 0.168 0.008
Br 0.953 0.166 0.667
Br 0.723 0.993 0.833
Ti has 4 Br at 2.32 Å; Sn has 4 Br at 2.45–2.46 Å; Pb has 4 Br at 2.55–2.56 Å.
By those neighbours, no two Ti share an anion; no two Sn share an anion; no two Pb share an anion. All the bonds between cations and anions together form isolated groups.

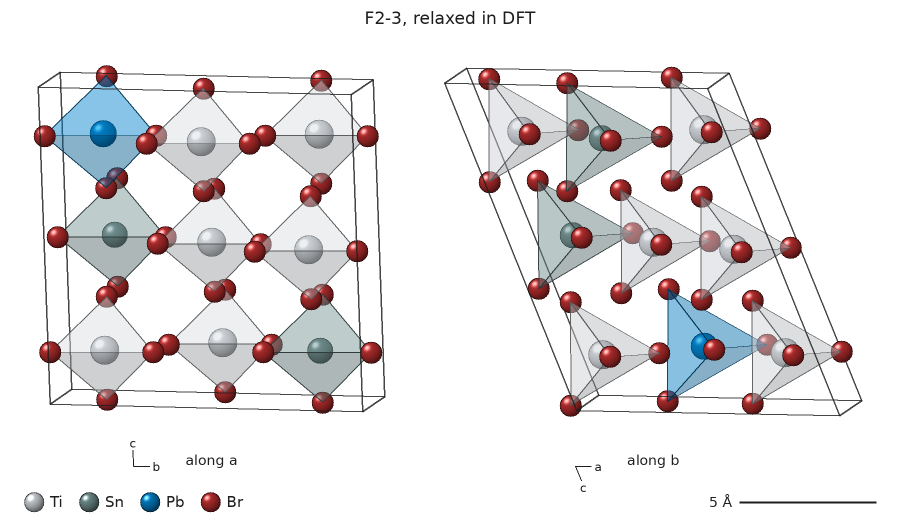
F2-3, relaxed in DFT, seen along a (left) and along b (right), with its conventional cell outlined. Polyhedra are drawn round Ti, Sn and Pb.

Volume 34.67 Å³/atom. Energy +1.6 meV/atom above DFT's lowest, where the learned potential had +1.2 above its own lowest of these.
On the final k-mesh, 3×2×2, the largest force is 0.018 eV/Å.
The gap is 1.92 eV, and direct to within 0.005 eV.
The valence top lies at k = (0.000, 0.500, 0.000) in the calculated cell's axes, and is 100% Br p. Its inverse masses along x, y and z are 0.82, -0.07 and 0.48 per electron mass.
The conduction bottom lies at k = (0.000, 0.500, 0.500) in the calculated cell's axes, and is 62% Br p and 31% Pb s. Its inverse masses along x, y and z are 0.05, 0.14 and 0.02 per electron mass.
The relaxation and the bands in r²SCAN+rVV10 took 9178 s on 16 CPU cores (AMD EPYC).
In our DFT code, on that code's own k-mesh, r²SCAN without rVV10 gives a gap of 1.94 eV and the hybrid with 28.8% exact exchange 3.84 eV. That share is 1/ε∞, with ε∞ = 3.47 from r²SCAN's linear response for F1-1, since this one's own ε∞ wasn't calculated. Adding the shift gives 3.82 eV.
The density of states per eV and atom, smeared by 0.1 eV, against the energy in eV from the valence top. An orbital's share counts only what lies in the atoms' spheres. Energies with no states are left out. Columns: total, Ti s, Ti d, Br p, Br d, Sn s, Sn p, Pb s, Pb p.
-7.2: 0.14 0.00 0.00 0.02 0.00 0.00 0.00 0.07 0.00
-7.0: 0.08 0.00 0.00 0.01 0.00 0.00 0.00 0.04 0.00
-6.4: 0.05 0.00 0.00 0.01 0.00 0.01 0.00 0.00 0.00
-6.2: 0.35 0.00 0.00 0.07 0.00 0.10 0.00 0.00 0.00
-6.0: 0.05 0.00 0.00 0.01 0.00 0.01 0.00 0.00 0.00
-3.2: 0.04 0.00 0.00 0.02 0.00 0.00 0.00 0.00 0.00
-3.0: 0.63 0.01 0.00 0.29 0.00 0.00 0.06 0.00 0.00
-2.8: 1.13 0.04 0.01 0.53 0.00 0.00 0.08 0.00 0.01
-2.6: 1.22 0.07 0.01 0.59 0.00 0.00 0.02 0.00 0.03
-2.4: 0.74 0.02 0.05 0.36 0.00 0.00 0.01 0.00 0.01
-2.2: 1.97 0.00 0.19 0.97 0.00 0.00 0.01 0.00 0.00
-2.0: 1.88 0.00 0.19 0.94 0.01 0.00 0.01 0.00 0.00
-1.8: 1.54 0.00 0.15 0.76 0.00 0.00 0.01 0.00 0.00
-1.6: 1.52 0.00 0.11 0.77 0.00 0.00 0.00 0.00 0.00
-1.4: 1.24 0.00 0.06 0.65 0.00 0.00 0.00 0.00 0.00
-1.2: 1.50 0.00 0.07 0.80 0.00 0.00 0.00 0.00 0.00
-1.0: 1.31 0.00 0.05 0.72 0.00 0.00 0.00 0.00 0.00
-0.8: 1.38 0.00 0.04 0.79 0.00 0.00 0.00 0.00 0.00
-0.6: 1.82 0.00 0.03 1.09 0.00 0.00 0.00 0.00 0.00
-0.4: 2.22 0.00 0.02 1.38 0.00 0.00 0.00 0.00 0.00
-0.2: 2.27 0.00 0.01 1.46 0.00 0.00 0.00 0.00 0.00
0.0: 0.89 0.00 0.00 0.58 0.00 0.00 0.00 0.00 0.00
0.2: 0.03 0.00 0.00 0.02 0.00 0.00 0.00 0.00 0.00
1.8: 0.07 0.00 0.00 0.04 0.00 0.00 0.00 0.02 0.00
2.0: 0.14 0.00 0.00 0.07 0.00 0.00 0.00 0.04 0.00
2.2: 0.01 0.00 0.00 0.00 0.00 0.00 0.00 0.00 0.00
2.8: 0.38 0.00 0.25 0.04 0.01 0.00 0.00 0.00 0.00
3.0: 1.82 0.00 1.19 0.22 0.03 0.01 0.00 0.00 0.00
3.2: 0.73 0.00 0.34 0.16 0.01 0.04 0.00 0.00 0.00
3.4: 0.42 0.00 0.17 0.10 0.01 0.03 0.00 0.00 0.00
3.6: 2.37 0.00 1.36 0.36 0.05 0.00 0.00 0.00 0.00
3.8: 1.34 0.00 0.77 0.21 0.03 0.00 0.00 0.00 0.00
4.0: 0.03 0.00 0.02 0.01 0.00 0.00 0.00 0.00 0.00
5.8: 0.14 0.00 0.00 0.02 0.01 0.00 0.02 0.00 0.02
6.0: 0.61 0.00 0.00 0.09 0.03 0.00 0.08 0.00 0.07
6.2: 0.71 0.00 0.00 0.12 0.03 0.00 0.14 0.00 0.05
6.4: 0.49 0.00 0.00 0.08 0.02 0.00 0.10 0.00 0.03
6.6: 0.06 0.00 0.00 0.01 0.00 0.00 0.01 0.00 0.00
7.0: 0.06 0.00 0.00 0.00 0.00 0.00 0.00 0.00 0.00
7.2: 0.12 0.00 0.00 0.01 0.00 0.00 0.00 0.00 0.00
7.4: 0.05 0.00 0.00 0.00 0.00 0.00 0.00 0.00 0.00
7.6: 0.10 0.00 0.00 0.01 0.00 0.00 0.00 0.00 0.00
7.8: 0.19 0.00 0.00 0.02 0.00 0.00 0.00 0.00 0.00
8.0: 0.17 0.00 0.00 0.02 0.01 0.00 0.00 0.00 0.00
8.2: 0.31 0.01 0.00 0.03 0.01 0.00 0.00 0.00 0.00
8.4: 0.40 0.01 0.01 0.03 0.02 0.00 0.00 0.00 0.00

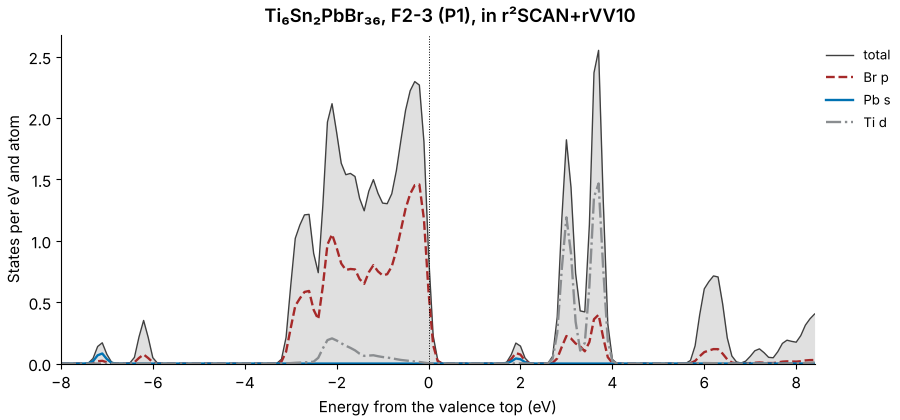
Density of states of F2-3, smeared by 0.1 eV. The gap on the k-mesh is 1.92 eV. The valence top has most weight on Br p, and the conduction bottom on Br p. No bands along a path were calculated for this cell of 45 atoms.

F2-4, an ordering of polymorph F2, has 45 atoms in the cell that was calculated.
Its relaxation, from the learned potential's structure, with the volume in Å³/atom, the pressure in GPa, the largest force in eV/Å and the energy in meV/atom above the last step's:
34.021 +0.68 0.405 +1.76
34.706 +0.51 0.400 +1.28
34.822 +0.03 0.032 -0.01
34.714 +0.01 0.024 0.00
Relaxed:
P1; a 10.954, b 13.136, c 13.140, α 80.1, β 65.4, γ 65.4
Ti 0.001 0.833 0.167
Ti 0.999 0.167 0.833
Ti 0.666 0.166 0.500
Ti 0.668 0.500 0.166
Ti 0.333 0.498 0.835
Ti 0.333 0.167 0.167
Sn 0.998 0.500 0.501
Sn 0.334 0.833 0.500
Pb 0.669 0.832 0.833
Br 0.949 0.334 0.501
Br 0.891 0.834 0.660
Br 0.045 0.834 0.325
Br 0.119 0.999 0.498
Br 0.955 0.009 0.833
Br 0.871 0.499 0.008
Br 0.047 0.500 0.667
Br 0.132 0.657 0.834
Br 0.958 0.674 0.167
Br 0.868 0.166 0.341
Br 0.043 0.167 0.992
Br 0.131 0.325 0.168
Br 0.615 0.660 0.834
Br 0.535 0.167 0.009
Br 0.709 0.166 0.658
Br 0.796 0.325 0.834
Br 0.624 0.341 0.166
Br 0.549 0.834 0.334
Br 0.721 0.832 0.005
Br 0.799 0.992 0.166
Br 0.622 0.008 0.499
Br 0.535 0.498 0.676
Br 0.711 0.499 0.324
Br 0.785 0.667 0.500
Br 0.290 0.008 0.166
Br 0.214 0.499 0.334
Br 0.377 0.498 0.993
Br 0.466 0.658 0.165
Br 0.289 0.666 0.499
Br 0.200 0.168 0.674
Br 0.377 0.167 0.325
Br 0.464 0.325 0.500
Br 0.289 0.340 0.834
Br 0.203 0.833 0.008
Br 0.379 0.834 0.668
Br 0.445 0.006 0.834
Ti has 4 Br at 2.32 Å; Sn has 4 Br at 2.45–2.46 Å; Pb has 4 Br at 2.55–2.56 Å.
By those neighbours, no two Ti share an anion; no two Sn share an anion; no two Pb share an anion. All the bonds between cations and anions together form isolated groups.

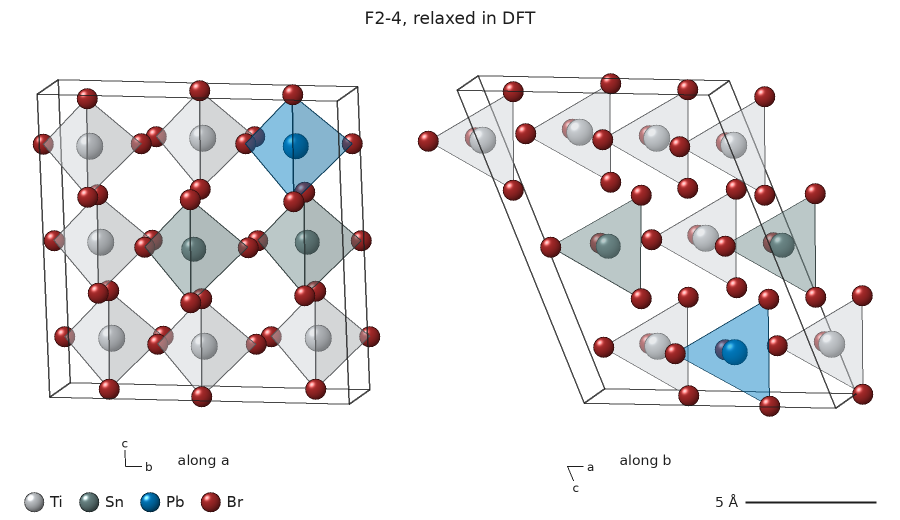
F2-4, relaxed in DFT, seen along a (left) and along b (right), with its conventional cell outlined. Polyhedra are drawn round Ti, Sn and Pb.

Volume 34.71 Å³/atom. Energy +1.6 meV/atom above DFT's lowest, where the learned potential had +1.4 above its own lowest of these.
On the final k-mesh, 3×2×2, the largest force is 0.026 eV/Å.
The gap is 1.92 eV, and direct to within 0.005 eV.
The valence top lies at k = (0.000, 0.000, 0.500) in the calculated cell's axes, and is 100% Br p. Its inverse masses along x, y and z are 0.89, 0.51 and -0.06 per electron mass.
The conduction bottom lies at k = (0.000, 0.500, 0.500) in the calculated cell's axes, and is 62% Br p and 31% Pb s. Its inverse masses along x, y and z are 0.05, 0.02 and 0.14 per electron mass.
The relaxation and the bands in r²SCAN+rVV10 took 6359 s on 16 CPU cores (AMD EPYC).
In our DFT code, on that code's own k-mesh, r²SCAN without rVV10 gives a gap of 1.94 eV and the hybrid with 28.8% exact exchange 3.84 eV. That share is 1/ε∞, with ε∞ = 3.47 from r²SCAN's linear response for F1-1, since this one's own ε∞ wasn't calculated. Adding the shift gives 3.82 eV.
The density of states per eV and atom, smeared by 0.1 eV, against the energy in eV from the valence top. An orbital's share counts only what lies in the atoms' spheres. Energies with no states are left out. Columns: total, Ti s, Ti d, Br p, Br d, Sn s, Sn p, Pb s, Pb p.
-7.2: 0.14 0.00 0.00 0.02 0.00 0.00 0.00 0.07 0.00
-7.0: 0.08 0.00 0.00 0.01 0.00 0.00 0.00 0.04 0.00
-6.4: 0.06 0.00 0.00 0.01 0.00 0.02 0.00 0.00 0.00
-6.2: 0.35 0.00 0.00 0.07 0.00 0.10 0.00 0.00 0.00
-6.0: 0.04 0.00 0.00 0.01 0.00 0.01 0.00 0.00 0.00
-3.2: 0.05 0.00 0.00 0.02 0.00 0.00 0.01 0.00 0.00
-3.0: 0.64 0.01 0.00 0.29 0.00 0.00 0.07 0.00 0.00
-2.8: 1.06 0.04 0.01 0.50 0.00 0.00 0.07 0.00 0.01
-2.6: 1.26 0.07 0.01 0.61 0.00 0.00 0.02 0.00 0.03
-2.4: 0.76 0.01 0.05 0.37 0.00 0.00 0.01 0.00 0.01
-2.2: 1.86 0.00 0.18 0.92 0.00 0.00 0.00 0.00 0.00
-2.0: 1.92 0.00 0.19 0.96 0.01 0.00 0.01 0.00 0.00
-1.8: 1.51 0.00 0.14 0.75 0.00 0.00 0.00 0.00 0.00
-1.6: 1.63 0.00 0.12 0.82 0.00 0.00 0.00 0.00 0.00
-1.4: 1.26 0.00 0.06 0.65 0.00 0.00 0.00 0.00 0.00
-1.2: 1.42 0.00 0.06 0.76 0.00 0.00 0.00 0.00 0.00
-1.0: 1.34 0.00 0.05 0.74 0.00 0.00 0.00 0.00 0.00
-0.8: 1.40 0.00 0.04 0.80 0.00 0.00 0.00 0.00 0.00
-0.6: 1.81 0.00 0.03 1.09 0.00 0.00 0.00 0.00 0.00
-0.4: 2.22 0.00 0.02 1.38 0.00 0.00 0.00 0.00 0.00
-0.2: 2.28 0.00 0.01 1.47 0.00 0.00 0.00 0.00 0.00
0.0: 0.88 0.00 0.00 0.58 0.00 0.00 0.00 0.00 0.00
0.2: 0.03 0.00 0.00 0.02 0.00 0.00 0.00 0.00 0.00
1.8: 0.07 0.00 0.00 0.04 0.00 0.00 0.00 0.02 0.00
2.0: 0.14 0.00 0.00 0.07 0.00 0.00 0.00 0.04 0.00
2.2: 0.01 0.00 0.00 0.00 0.00 0.00 0.00 0.00 0.00
2.8: 0.34 0.00 0.23 0.04 0.01 0.00 0.00 0.00 0.00
3.0: 1.84 0.00 1.20 0.23 0.03 0.01 0.00 0.00 0.00
3.2: 0.76 0.00 0.36 0.17 0.01 0.04 0.00 0.00 0.00
3.4: 0.41 0.00 0.16 0.10 0.01 0.03 0.00 0.00 0.00
3.6: 2.31 0.00 1.32 0.35 0.05 0.00 0.00 0.00 0.00
3.8: 1.41 0.00 0.81 0.22 0.03 0.00 0.00 0.00 0.00
4.0: 0.04 0.00 0.02 0.01 0.00 0.00 0.00 0.00 0.00
5.6: 0.01 0.00 0.00 0.00 0.00 0.00 0.00 0.00 0.00
5.8: 0.18 0.00 0.00 0.03 0.01 0.00 0.02 0.00 0.02
6.0: 0.55 0.00 0.00 0.08 0.03 0.00 0.08 0.00 0.06
6.2: 0.81 0.00 0.00 0.13 0.04 0.00 0.16 0.00 0.06
6.4: 0.38 0.00 0.00 0.07 0.02 0.00 0.08 0.00 0.02
6.6: 0.09 0.00 0.00 0.01 0.00 0.00 0.02 0.00 0.01
6.8: 0.01 0.00 0.00 0.00 0.00 0.00 0.00 0.00 0.00
7.0: 0.06 0.00 0.00 0.00 0.00 0.00 0.00 0.00 0.00
7.2: 0.11 0.00 0.00 0.01 0.00 0.00 0.00 0.00 0.00
7.4: 0.05 0.00 0.00 0.00 0.00 0.00 0.00 0.00 0.00
7.6: 0.09 0.00 0.00 0.01 0.00 0.00 0.00 0.00 0.00
7.8: 0.21 0.00 0.00 0.02 0.00 0.00 0.00 0.00 0.00
8.0: 0.17 0.00 0.00 0.02 0.00 0.00 0.00 0.00 0.00
8.2: 0.29 0.00 0.00 0.02 0.01 0.00 0.00 0.00 0.00
8.4: 0.41 0.01 0.01 0.03 0.02 0.00 0.00 0.00 0.00

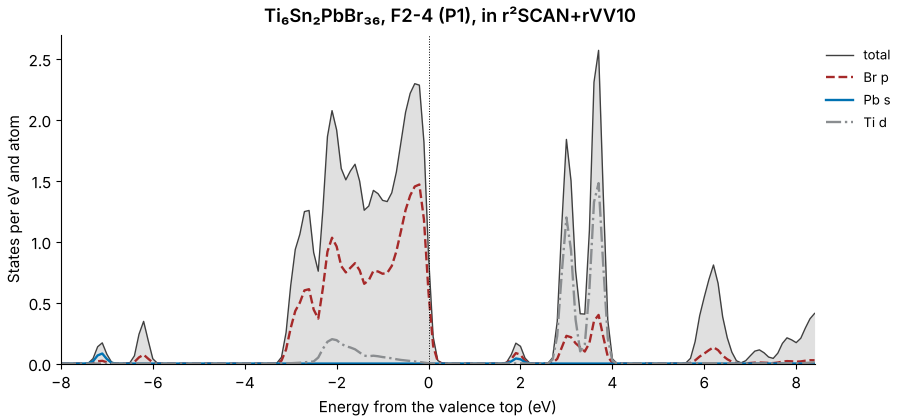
Density of states of F2-4, smeared by 0.1 eV. The gap on the k-mesh is 1.92 eV. The valence top has most weight on Br p, and the conduction bottom on Br p. No bands along a path were calculated for this cell of 45 atoms.

F2-6, an ordering of polymorph F2, has 45 atoms in the cell that was calculated.
Its relaxation, from the learned potential's structure, with the volume in Å³/atom, the pressure in GPa, the largest force in eV/Å and the energy in meV/atom above the last step's:
34.069 +0.68 0.404 +1.77
34.754 +0.51 0.399 +1.28
34.869 +0.02 0.033 0.00
Relaxed:
P1; a 10.971, b 13.130, c 13.184, α 80.0, β 65.4, γ 65.3
Ti 0.000 0.500 0.499
Ti 0.000 0.832 0.166
Ti 0.333 0.833 0.500
Ti 0.333 0.500 0.834
Ti 0.666 0.501 0.167
Ti 0.667 0.832 0.834
Sn 0.002 0.166 0.834
Sn 0.669 0.167 0.501
Pb 0.335 0.167 0.167
Br 0.797 0.658 0.500
Br 0.387 0.166 0.338
Br 0.216 0.166 0.668
Br 0.620 0.000 0.501
Br 0.799 0.991 0.166
Br 0.376 0.500 0.992
Br 0.202 0.501 0.342
Br 0.624 0.342 0.167
Br 0.788 0.333 0.833
Br 0.377 0.832 0.658
Br 0.202 0.831 0.009
Br 0.622 0.675 0.833
Br 0.111 0.340 0.167
Br 0.709 0.832 0.992
Br 0.536 0.832 0.342
Br 0.955 0.674 0.166
Br 0.131 0.658 0.833
Br 0.717 0.166 0.666
Br 0.557 0.166 0.995
Br 0.954 0.000 0.833
Br 0.132 0.992 0.500
Br 0.708 0.502 0.325
Br 0.535 0.501 0.676
Br 0.958 0.341 0.499
Br 0.466 0.992 0.833
Br 0.043 0.501 0.658
Br 0.867 0.502 0.009
Br 0.290 0.341 0.833
Br 0.454 0.334 0.501
Br 0.043 0.831 0.325
Br 0.869 0.832 0.676
Br 0.289 0.675 0.500
Br 0.463 0.659 0.167
Br 0.050 0.166 0.000
Br 0.882 0.166 0.334
Br 0.283 0.995 0.167
Ti has 4 Br at 2.32 Å; Sn has 4 Br at 2.45–2.46 Å; Pb has 4 Br at 2.55 Å.
By those neighbours, no two Ti share an anion; no two Sn share an anion; no two Pb share an anion. All the bonds between cations and anions together form isolated groups.

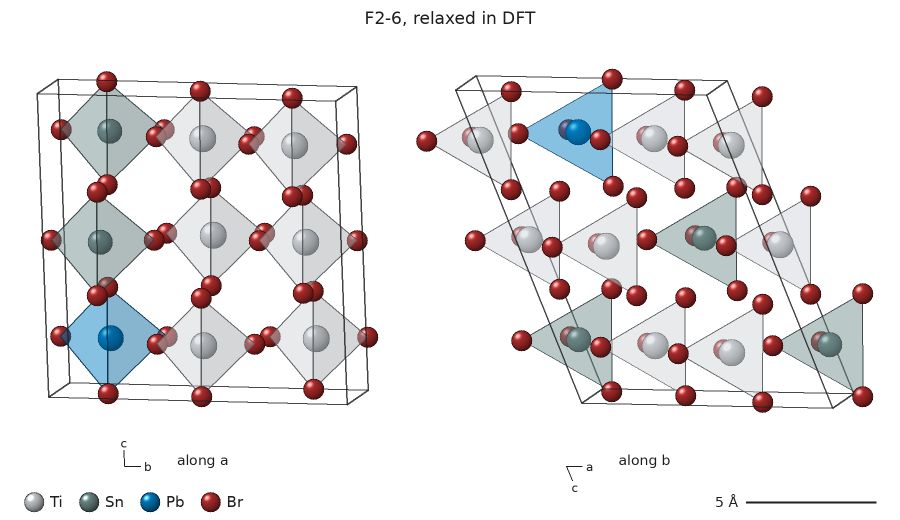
F2-6, relaxed in DFT, seen along a (left) and along b (right), with its conventional cell outlined. Polyhedra are drawn round Ti, Sn and Pb.

Volume 34.87 Å³/atom. Energy +1.7 meV/atom above DFT's lowest, where the learned potential had +1.5 above its own lowest of these.
On the final k-mesh, 3×2×2, the largest force is 0.039 eV/Å.
The gap is 1.94 eV, and direct.
The valence top lies at k = (0.000, 0.500, 0.000) in the calculated cell's axes, and is 100% Br p. Its inverse masses along x, y and z are 0.86, 0.14 and 0.46 per electron mass.
The conduction bottom lies at k = (0.000, 0.500, 0.000) in the calculated cell's axes, and is 63% Br p and 31% Pb s. Its inverse masses along x, y and z are 0.08, 0.09 and 0.13 per electron mass.
The relaxation and the bands in r²SCAN+rVV10 took 7616 s on 16 CPU cores (AMD EPYC).
In our DFT code, on that code's own k-mesh, r²SCAN without rVV10 gives a gap of 1.96 eV and the hybrid with 28.8% exact exchange 3.86 eV. That share is 1/ε∞, with ε∞ = 3.47 from r²SCAN's linear response for F1-1, since this one's own ε∞ wasn't calculated. Adding the shift gives 3.84 eV.
The density of states per eV and atom, smeared by 0.1 eV, against the energy in eV from the valence top. An orbital's share counts only what lies in the atoms' spheres. Energies with no states are left out. Columns: total, Ti s, Ti d, Br p, Br d, Sn s, Sn p, Pb s, Pb p.
-7.4: 0.01 0.00 0.00 0.00 0.00 0.00 0.00 0.00 0.00
-7.2: 0.15 0.00 0.00 0.02 0.00 0.00 0.00 0.07 0.00
-7.0: 0.07 0.00 0.00 0.01 0.00 0.00 0.00 0.03 0.00
-6.4: 0.07 0.00 0.00 0.02 0.00 0.02 0.00 0.00 0.00
-6.2: 0.34 0.00 0.00 0.07 0.00 0.10 0.00 0.00 0.00
-6.0: 0.03 0.00 0.00 0.01 0.00 0.01 0.00 0.00 0.00
-3.2: 0.05 0.00 0.00 0.02 0.00 0.00 0.01 0.00 0.00
-3.0: 0.65 0.00 0.00 0.30 0.00 0.00 0.07 0.00 0.00
-2.8: 1.03 0.03 0.01 0.48 0.00 0.00 0.07 0.00 0.01
-2.6: 1.23 0.07 0.01 0.60 0.00 0.00 0.02 0.00 0.03
-2.4: 0.77 0.02 0.05 0.38 0.00 0.00 0.01 0.00 0.01
-2.2: 1.84 0.00 0.18 0.91 0.00 0.00 0.00 0.00 0.00
-2.0: 1.84 0.00 0.19 0.93 0.01 0.00 0.00 0.00 0.00
-1.8: 1.51 0.00 0.14 0.75 0.00 0.00 0.00 0.00 0.00
-1.6: 1.75 0.00 0.13 0.88 0.00 0.00 0.00 0.00 0.00
-1.4: 1.33 0.00 0.07 0.69 0.00 0.00 0.00 0.00 0.00
-1.2: 1.34 0.00 0.06 0.72 0.00 0.00 0.00 0.00 0.00
-1.0: 1.33 0.00 0.05 0.73 0.00 0.00 0.00 0.00 0.00
-0.8: 1.45 0.00 0.04 0.83 0.00 0.00 0.00 0.00 0.00
-0.6: 1.74 0.00 0.03 1.04 0.00 0.00 0.00 0.00 0.00
-0.4: 2.29 0.00 0.02 1.42 0.00 0.00 0.00 0.00 0.00
-0.2: 2.30 0.00 0.01 1.48 0.00 0.00 0.00 0.00 0.00
0.0: 0.83 0.00 0.00 0.54 0.00 0.00 0.00 0.00 0.00
0.2: 0.02 0.00 0.00 0.02 0.00 0.00 0.00 0.00 0.00
1.8: 0.05 0.00 0.00 0.03 0.00 0.00 0.00 0.01 0.00
2.0: 0.16 0.00 0.00 0.08 0.00 0.00 0.00 0.04 0.00
2.2: 0.01 0.00 0.00 0.00 0.00 0.00 0.00 0.00 0.00
2.8: 0.31 0.00 0.21 0.03 0.01 0.00 0.00 0.00 0.00
3.0: 1.84 0.00 1.20 0.23 0.03 0.01 0.00 0.00 0.00
3.2: 0.78 0.00 0.37 0.17 0.01 0.04 0.00 0.00 0.00
3.4: 0.39 0.00 0.14 0.10 0.01 0.03 0.00 0.00 0.00
3.6: 2.25 0.00 1.29 0.34 0.05 0.00 0.00 0.00 0.00
3.8: 1.49 0.00 0.86 0.24 0.03 0.00 0.00 0.00 0.00
4.0: 0.04 0.00 0.03 0.01 0.00 0.00 0.00 0.00 0.00
5.8: 0.16 0.00 0.00 0.02 0.01 0.00 0.02 0.00 0.02
6.0: 0.63 0.00 0.00 0.09 0.03 0.00 0.09 0.00 0.06
6.2: 0.69 0.00 0.00 0.11 0.03 0.00 0.13 0.00 0.05
6.4: 0.41 0.00 0.00 0.07 0.02 0.00 0.08 0.00 0.03
6.6: 0.12 0.00 0.00 0.02 0.01 0.00 0.02 0.00 0.01
6.8: 0.01 0.00 0.00 0.00 0.00 0.00 0.00 0.00 0.00
7.0: 0.07 0.00 0.00 0.01 0.00 0.00 0.00 0.00 0.00
7.2: 0.11 0.00 0.00 0.01 0.00 0.00 0.00 0.00 0.00
7.4: 0.05 0.00 0.00 0.00 0.00 0.00 0.00 0.00 0.00
7.6: 0.09 0.00 0.00 0.01 0.00 0.00 0.00 0.00 0.00
7.8: 0.22 0.01 0.00 0.02 0.00 0.00 0.00 0.00 0.00
8.0: 0.19 0.00 0.00 0.02 0.01 0.00 0.00 0.00 0.00
8.2: 0.30 0.01 0.01 0.02 0.01 0.00 0.00 0.00 0.00
8.4: 0.32 0.00 0.01 0.02 0.02 0.00 0.00 0.00 0.00

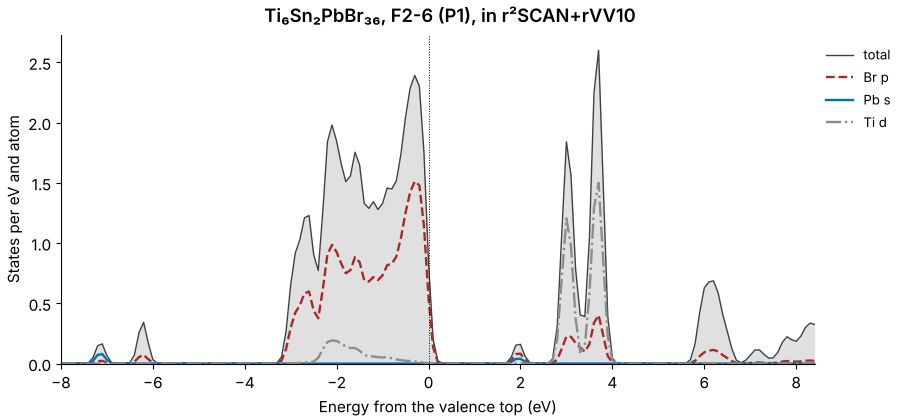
Density of states of F2-6, smeared by 0.1 eV. The gap on the k-mesh is 1.94 eV. The valence top has most weight on Br p, and the conduction bottom on Br p. No bands along a path were calculated for this cell of 45 atoms.

F3-1, one ordering of polymorph F3, has 45 atoms in the cell that was calculated.
Its relaxation, from the learned potential's structure, with the volume in Å³/atom, the pressure in GPa, the largest force in eV/Å and the energy in meV/atom above the last step's:
34.146 +0.71 0.374 +1.98
34.833 +0.54 0.369 +1.33
35.093 +0.04 0.035 0.00
Relaxed:
P1; a 10.439, b 11.468, c 13.921, α 76.0, β 77.8, γ 89.3
Ti 0.679 0.388 0.680
Ti 0.757 0.978 0.423
Ti 0.163 0.235 0.497
Ti 0.424 0.312 0.090
Ti 0.093 0.645 0.756
Ti 0.498 0.903 0.828
Sn 0.344 0.720 0.350
Sn 0.830 0.567 0.161
Pb 0.013 0.051 0.016
Br 0.195 0.087 0.407
Br 0.782 0.831 0.332
Br 0.536 0.004 0.480
Br 0.854 0.918 0.562
Br 0.366 0.310 0.503
Br 0.187 0.827 0.653
Br 0.453 0.653 0.492
Br 0.047 0.149 0.661
Br 0.776 0.570 0.579
Br 0.703 0.245 0.586
Br 0.770 0.084 0.075
Br 0.380 0.057 0.751
Br 0.870 0.412 0.064
Br 0.451 0.164 0.999
Br 0.202 0.334 0.148
Br 0.524 0.255 0.227
Br 0.042 0.652 0.167
Br 0.855 0.159 0.321
Br 0.127 0.985 0.163
Br 0.712 0.477 0.335
Br 0.445 0.912 0.241
Br 0.362 0.571 0.249
Br 0.457 0.411 0.738
Br 0.046 0.389 0.420
Br 0.530 0.753 0.740
Br 0.118 0.497 0.666
Br 0.871 0.668 0.815
Br 0.196 0.588 0.891
Br 0.700 0.979 0.833
Br 0.519 0.494 0.988
Br 0.779 0.325 0.817
Br 0.382 0.820 0.992
Br 0.118 0.249 0.900
Br 0.029 0.898 0.909
Br 0.110 0.748 0.411
Br 0.698 0.727 0.084
Ti has 4 Br at 2.32 Å; Sn has 4 Br at 2.45–2.46 Å; Pb has 4 Br at 2.54–2.55 Å.
By those neighbours, no two Ti share an anion; no two Sn share an anion; no two Pb share an anion. All the bonds between cations and anions together form isolated groups.

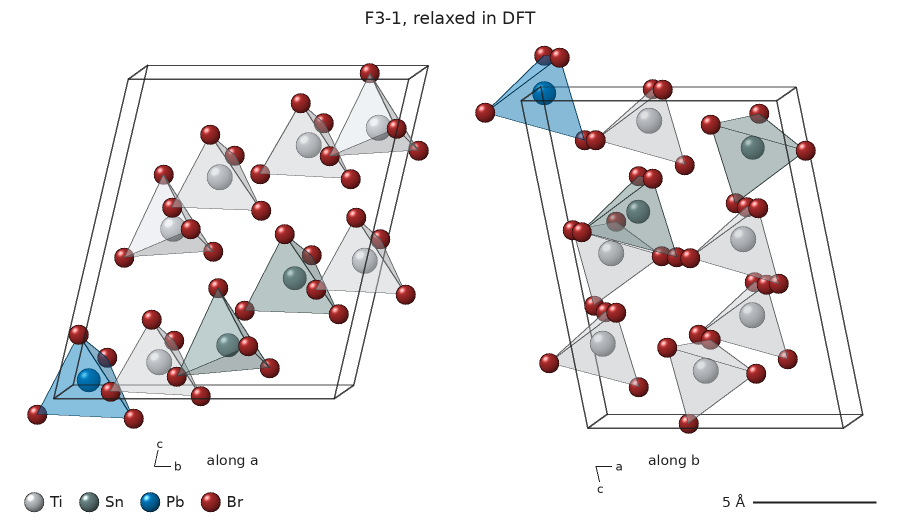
F3-1, relaxed in DFT, seen along a (left) and along b (right), with its conventional cell outlined. Polyhedra are drawn round Ti, Sn and Pb.

Volume 35.09 Å³/atom. Energy +2.6 meV/atom above DFT's lowest, where the learned potential had +2.0 above its own lowest of these.
On the final k-mesh, 3×2×2, the largest force is 0.070 eV/Å.
The gap is 1.92 eV, and the smallest direct one 1.94 eV.
The valence top lies at k = (0.333, 0.000, 0.000) in the calculated cell's axes, and is 99% Br p. Its inverse masses along x, y and z are 0.46, 0.30 and 0.57 per electron mass.
The conduction bottom lies at k = (0.000, 0.000, 0.000) in the calculated cell's axes, and is 63% Br p and 31% Pb s. Its inverse masses along x, y and z are 0.17, 0.39 and 0.17 per electron mass.
The relaxation and the bands in r²SCAN+rVV10 took 7189 s on 16 CPU cores (AMD EPYC).
In our DFT code, on that code's own k-mesh, r²SCAN without rVV10 gives a gap of 1.91 eV and the hybrid with 28.8% exact exchange 3.81 eV. That share is 1/ε∞, with ε∞ = 3.47 from r²SCAN's linear response for F1-1, since this one's own ε∞ wasn't calculated. Adding the shift gives 3.82 eV.
The density of states per eV and atom, smeared by 0.1 eV, against the energy in eV from the valence top. An orbital's share counts only what lies in the atoms' spheres. Energies with no states are left out. Columns: total, Ti s, Ti d, Br p, Br d, Sn s, Sn p, Pb s, Pb p.
-7.4: 0.01 0.00 0.00 0.00 0.00 0.00 0.00 0.00 0.00
-7.2: 0.15 0.00 0.00 0.02 0.00 0.00 0.00 0.07 0.00
-7.0: 0.07 0.00 0.00 0.01 0.00 0.00 0.00 0.03 0.00
-6.4: 0.06 0.00 0.00 0.01 0.00 0.02 0.00 0.00 0.00
-6.2: 0.34 0.00 0.00 0.07 0.00 0.09 0.00 0.00 0.00
-6.0: 0.05 0.00 0.00 0.01 0.00 0.01 0.00 0.00 0.00
-3.2: 0.03 0.00 0.00 0.02 0.00 0.00 0.00 0.00 0.00
-3.0: 0.62 0.01 0.00 0.28 0.00 0.00 0.06 0.00 0.00
-2.8: 1.13 0.04 0.01 0.53 0.00 0.00 0.08 0.00 0.01
-2.6: 1.22 0.07 0.01 0.59 0.00 0.00 0.02 0.00 0.03
-2.4: 0.71 0.02 0.04 0.35 0.00 0.00 0.01 0.00 0.01
-2.2: 1.97 0.00 0.20 0.97 0.01 0.00 0.00 0.00 0.00
-2.0: 1.86 0.00 0.19 0.93 0.01 0.00 0.01 0.00 0.00
-1.8: 1.52 0.00 0.14 0.75 0.00 0.00 0.00 0.00 0.00
-1.6: 1.49 0.00 0.11 0.75 0.00 0.00 0.00 0.00 0.00
-1.4: 1.31 0.00 0.07 0.68 0.00 0.00 0.00 0.00 0.00
-1.2: 1.51 0.00 0.07 0.81 0.00 0.00 0.00 0.00 0.00
-1.0: 1.51 0.00 0.06 0.83 0.00 0.00 0.00 0.00 0.00
-0.8: 1.40 0.00 0.04 0.80 0.00 0.00 0.00 0.00 0.00
-0.6: 1.70 0.00 0.03 1.02 0.00 0.00 0.00 0.00 0.00
-0.4: 2.11 0.00 0.02 1.32 0.00 0.00 0.00 0.00 0.00
-0.2: 2.50 0.00 0.01 1.61 0.00 0.00 0.00 0.00 0.00
0.0: 0.72 0.00 0.00 0.47 0.00 0.00 0.00 0.00 0.00
0.2: 0.01 0.00 0.00 0.01 0.00 0.00 0.00 0.00 0.00
1.8: 0.05 0.00 0.00 0.03 0.00 0.00 0.00 0.01 0.00
2.0: 0.16 0.00 0.00 0.08 0.00 0.00 0.00 0.04 0.00
2.2: 0.01 0.00 0.00 0.01 0.00 0.00 0.00 0.00 0.00
2.8: 0.32 0.00 0.21 0.04 0.01 0.00 0.00 0.00 0.00
3.0: 1.87 0.00 1.23 0.23 0.03 0.01 0.00 0.00 0.00
3.2: 0.74 0.00 0.35 0.16 0.01 0.04 0.00 0.00 0.00
3.4: 0.44 0.00 0.17 0.11 0.01 0.03 0.00 0.00 0.00
3.6: 2.30 0.00 1.32 0.35 0.05 0.00 0.00 0.00 0.00
3.8: 1.39 0.00 0.80 0.22 0.03 0.00 0.00 0.00 0.00
4.0: 0.04 0.00 0.02 0.01 0.00 0.00 0.00 0.00 0.00
5.8: 0.11 0.00 0.00 0.02 0.00 0.00 0.01 0.00 0.02
6.0: 0.56 0.00 0.00 0.09 0.03 0.00 0.08 0.00 0.06
6.2: 0.79 0.00 0.00 0.13 0.04 0.00 0.16 0.00 0.05
6.4: 0.51 0.00 0.00 0.08 0.03 0.00 0.10 0.00 0.03
6.6: 0.04 0.00 0.00 0.01 0.00 0.00 0.01 0.00 0.00
6.8: 0.02 0.00 0.00 0.00 0.00 0.00 0.00 0.00 0.00
7.0: 0.06 0.00 0.00 0.00 0.00 0.00 0.00 0.00 0.00
7.2: 0.08 0.00 0.00 0.01 0.00 0.00 0.00 0.00 0.00
7.4: 0.10 0.00 0.00 0.01 0.00 0.00 0.00 0.00 0.00
7.6: 0.14 0.00 0.00 0.01 0.00 0.00 0.00 0.00 0.00
7.8: 0.14 0.00 0.00 0.01 0.00 0.00 0.00 0.00 0.00
8.0: 0.18 0.00 0.00 0.02 0.01 0.00 0.00 0.00 0.00
8.2: 0.33 0.01 0.00 0.03 0.01 0.00 0.00 0.00 0.00
8.4: 0.38 0.01 0.01 0.03 0.02 0.00 0.00 0.00 0.00

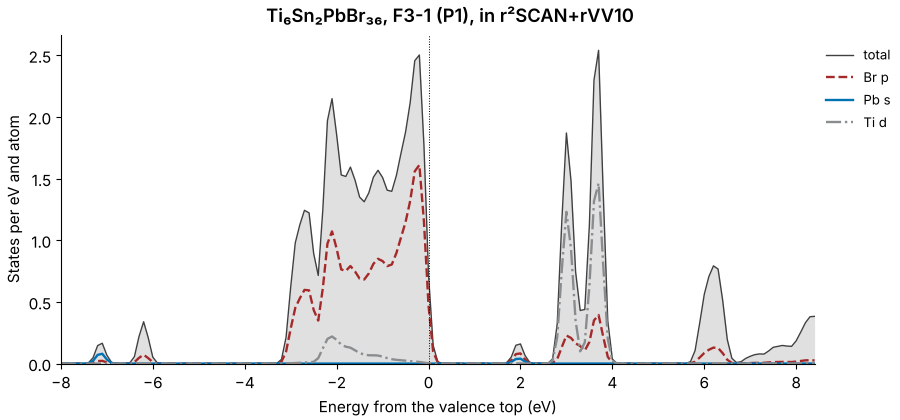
Density of states of F3-1, smeared by 0.1 eV. The gap on the k-mesh is 1.92 eV. The valence top has most weight on Br p, and the conduction bottom on Br p. No bands along a path were calculated for this cell of 45 atoms.

F3-28, an ordering of polymorph F3, has 45 atoms in the cell that was calculated.
Relaxed:
P1; a 10.440, b 11.481, c 13.906, α 76.0, β 77.8, γ 89.5
Ti 0.164 0.237 0.497
Ti 0.346 0.721 0.346
Ti 0.422 0.313 0.090
Ti 0.828 0.567 0.163
Ti 0.093 0.645 0.757
Ti 0.496 0.902 0.831
Sn 0.679 0.387 0.680
Sn 0.762 0.977 0.421
Pb 0.010 0.052 0.018
Br 0.196 0.088 0.407
Br 0.789 0.821 0.326
Br 0.528 0.006 0.480
Br 0.866 0.915 0.566
Br 0.367 0.313 0.502
Br 0.189 0.827 0.654
Br 0.447 0.658 0.483
Br 0.049 0.152 0.661
Br 0.782 0.578 0.571
Br 0.699 0.237 0.579
Br 0.766 0.080 0.077
Br 0.378 0.057 0.756
Br 0.860 0.419 0.073
Br 0.448 0.165 0.000
Br 0.200 0.338 0.146
Br 0.519 0.254 0.229
Br 0.031 0.642 0.170
Br 0.864 0.169 0.312
Br 0.127 0.982 0.164
Br 0.710 0.483 0.326
Br 0.443 0.903 0.244
Br 0.369 0.578 0.252
Br 0.445 0.415 0.740
Br 0.047 0.392 0.420
Br 0.528 0.755 0.739
Br 0.119 0.498 0.666
Br 0.871 0.668 0.814
Br 0.192 0.588 0.894
Br 0.699 0.978 0.836
Br 0.521 0.494 0.987
Br 0.786 0.321 0.824
Br 0.382 0.815 0.995
Br 0.114 0.251 0.903
Br 0.032 0.898 0.911
Br 0.124 0.743 0.406
Br 0.712 0.722 0.086
Ti has 4 Br at 2.32–2.33 Å; Sn has 4 Br at 2.45–2.46 Å; Pb has 4 Br at 2.55 Å.
By those neighbours, no two Ti share an anion; no two Sn share an anion; no two Pb share an anion. All the bonds between cations and anions together form isolated groups.
Volume 35.09 Å³/atom. Energy +2.8 meV/atom above DFT's lowest, where the learned potential had +2.4 above its own lowest of these.
On the final k-mesh, 3×2×2, the largest force is 0.051 eV/Å.
The gap is 1.90 eV, and the smallest direct one 1.91 eV.
The valence top lies at k = (0.333, 0.000, 0.000) in the calculated cell's axes, and is 99% Br p. Its inverse masses along x, y and z are 0.50, 0.30 and 0.55 per electron mass.
The conduction bottom lies at k = (0.000, 0.000, 0.000) in the calculated cell's axes, and is 63% Br p and 31% Pb s. Its inverse masses along x, y and z are 0.15, 0.39 and 0.14 per electron mass.
The relaxation and the bands in r²SCAN+rVV10 took 11541 s on 16 CPU cores (Intel(R) Xeon(R) Processor).
In our DFT code, on that code's own k-mesh, r²SCAN without rVV10 gives a gap of 1.89 eV and the hybrid with 28.8% exact exchange 3.79 eV. That share is 1/ε∞, with ε∞ = 3.47 from r²SCAN's linear response for F1-1, since this one's own ε∞ wasn't calculated. Adding the shift gives 3.80 eV.

F3-55, an ordering of polymorph F3, has 45 atoms in the cell that was calculated.
Relaxed:
P1; a 10.452, b 11.476, c 13.891, α 76.1, β 77.9, γ 89.4
Ti 0.679 0.387 0.679
Ti 0.348 0.723 0.346
Ti 0.424 0.311 0.089
Ti 0.828 0.568 0.162
Ti 0.010 0.055 0.015
Ti 0.091 0.643 0.758
Sn 0.164 0.238 0.495
Sn 0.495 0.899 0.829
Pb 0.760 0.977 0.423
Br 0.201 0.081 0.401
Br 0.792 0.814 0.324
Br 0.518 0.007 0.483
Br 0.867 0.914 0.575
Br 0.376 0.321 0.502
Br 0.187 0.825 0.657
Br 0.447 0.662 0.483
Br 0.045 0.149 0.670
Br 0.775 0.569 0.577
Br 0.702 0.243 0.585
Br 0.788 0.078 0.073
Br 0.370 0.064 0.751
Br 0.860 0.418 0.074
Br 0.449 0.164 0.999
Br 0.203 0.337 0.147
Br 0.523 0.253 0.227
Br 0.030 0.643 0.169
Br 0.867 0.175 0.310
Br 0.113 0.993 0.151
Br 0.709 0.486 0.326
Br 0.445 0.904 0.243
Br 0.369 0.579 0.252
Br 0.457 0.411 0.737
Br 0.038 0.400 0.415
Br 0.532 0.745 0.731
Br 0.117 0.498 0.665
Br 0.869 0.665 0.815
Br 0.189 0.582 0.896
Br 0.707 0.979 0.840
Br 0.522 0.492 0.986
Br 0.778 0.327 0.817
Br 0.373 0.808 0.002
Br 0.106 0.237 0.913
Br 0.033 0.912 0.920
Br 0.126 0.748 0.403
Br 0.713 0.722 0.083
Ti has 4 Br at 2.32 Å; Sn has 4 Br at 2.45–2.46 Å; Pb has 4 Br at 2.55 Å.
By those neighbours, no two Ti share an anion; no two Sn share an anion; no two Pb share an anion. All the bonds between cations and anions together form isolated groups.
Volume 35.12 Å³/atom. Energy +3.1 meV/atom above DFT's lowest, where the learned potential had +2.6 above its own lowest of these.
On the final k-mesh, 3×2×2, the largest force is 0.049 eV/Å.
The gap is 1.96 eV, and the smallest direct one 1.97 eV.
The valence top lies at k = (0.333, 0.000, 0.000) in the calculated cell's axes, and is 99% Br p. Its inverse masses along x, y and z are 0.44, 0.27 and 0.58 per electron mass.
The conduction bottom lies at k = (0.000, 0.000, 0.000) in the calculated cell's axes, and is 64% Br p and 31% Pb s. Its inverse masses along x, y and z are 0.08, 0.22 and 0.10 per electron mass.
The relaxation and the bands in r²SCAN+rVV10 took 13461 s on 16 CPU cores (Intel(R) Xeon(R) Processor).
In our DFT code, on that code's own k-mesh, r²SCAN without rVV10 gives a gap of 1.95 eV and the hybrid with 28.8% exact exchange 3.85 eV. That share is 1/ε∞, with ε∞ = 3.47 from r²SCAN's linear response for F1-1, since this one's own ε∞ wasn't calculated. Adding the shift gives 3.85 eV.

F3-78, an ordering of polymorph F3, has 45 atoms in the cell that was calculated.
Relaxed:
P1; a 10.460, b 11.484, c 13.908, α 76.0, β 77.8, γ 89.4
Ti 0.677 0.387 0.680
Ti 0.348 0.722 0.344
Ti 0.829 0.570 0.163
Ti 0.012 0.055 0.013
Ti 0.091 0.643 0.757
Ti 0.494 0.900 0.831
Sn 0.162 0.235 0.497
Sn 0.426 0.312 0.089
Pb 0.757 0.975 0.424
Br 0.197 0.079 0.401
Br 0.792 0.814 0.324
Br 0.515 0.005 0.483
Br 0.867 0.911 0.575
Br 0.376 0.316 0.503
Br 0.188 0.825 0.656
Br 0.446 0.660 0.482
Br 0.042 0.147 0.671
Br 0.773 0.569 0.578
Br 0.701 0.244 0.585
Br 0.790 0.079 0.071
Br 0.379 0.056 0.754
Br 0.861 0.420 0.075
Br 0.453 0.155 0.995
Br 0.193 0.340 0.149
Br 0.529 0.251 0.235
Br 0.032 0.645 0.169
Br 0.865 0.174 0.312
Br 0.113 0.992 0.149
Br 0.712 0.489 0.326
Br 0.445 0.903 0.242
Br 0.370 0.578 0.250
Br 0.456 0.411 0.738
Br 0.039 0.400 0.417
Br 0.526 0.753 0.741
Br 0.116 0.497 0.665
Br 0.869 0.667 0.814
Br 0.189 0.583 0.896
Br 0.696 0.975 0.839
Br 0.530 0.503 0.979
Br 0.778 0.325 0.816
Br 0.376 0.816 0.994
Br 0.109 0.237 0.911
Br 0.035 0.912 0.919
Br 0.126 0.746 0.402
Br 0.714 0.725 0.083
Ti has 4 Br at 2.32 Å; Sn has 4 Br at 2.45 Å; Pb has 4 Br at 2.54–2.55 Å.
By those neighbours, no two Ti share an anion; no two Sn share an anion; no two Pb share an anion. All the bonds between cations and anions together form isolated groups.
Volume 35.18 Å³/atom. Energy +3.4 meV/atom above DFT's lowest, where the learned potential had +3.0 above its own lowest of these.
On the final k-mesh, 3×2×2, the largest force is 0.079 eV/Å.
The gap is 1.95 eV, and the smallest direct one 1.97 eV.
The valence top lies at k = (0.333, 0.000, 0.000) in the calculated cell's axes, and is 99% Br p. Its inverse masses along x, y and z are 0.48, 0.29 and 0.59 per electron mass.
The conduction bottom lies at k = (0.000, 0.000, 0.000) in the calculated cell's axes, and is 63% Br p and 31% Pb s. Its inverse masses along x, y and z are 0.15, 0.30 and 0.15 per electron mass.
The relaxation and the bands in r²SCAN+rVV10 took 8023 s on 16 CPU cores (AMD EPYC).
In our DFT code, on that code's own k-mesh, r²SCAN without rVV10 gives a gap of 1.94 eV and the hybrid with 28.8% exact exchange 3.84 eV. That share is 1/ε∞, with ε∞ = 3.47 from r²SCAN's linear response for F1-1, since this one's own ε∞ wasn't calculated. Adding the shift gives 3.85 eV.

S270, an ordered state of polymorph S271, has 45 atoms in the cell that was calculated.
Relaxed:
Fmm2; a 7.931, b 23.742, c 33.315, α 90.0, β 90.0, γ 90.0
Ti 8c 0.000 0.333 0.189
Ti 4a 0.000 0.000 0.355
Ti 8c 0.500 0.167 0.355
Ti 4a 0.000 0.000 0.189
Sn 8c 0.500 0.166 0.021
Pb 4a 0.000 0.000 0.022
Br 16e 0.241 0.333 0.315
Br 8c 0.500 0.412 0.066
Br 8c 0.500 0.251 0.064
Br 16e 0.240 0.333 0.149
Br 8d 0.244 0.000 0.476
Br 8c 0.500 0.087 0.229
Br 8d 0.760 0.000 0.315
Br 8c 0.000 0.254 0.396
Br 8c 0.000 0.079 0.396
Br 16e 0.249 0.166 0.478
Br 8c 0.000 0.253 0.229
Br 8c 0.000 0.080 0.229
Br 8c 0.500 0.082 0.064
Br 8d 0.240 0.000 0.149
Br 8c 0.500 0.087 0.396
Ti has 4 Br at 2.32 Å; Sn has 4 Br at 2.45–2.46 Å; Pb has 4 Br at 2.55 Å.
By those neighbours, no two Ti share an anion; no two Sn share an anion; no two Pb share an anion. All the bonds between cations and anions together form isolated groups.
Volume 34.85 Å³/atom. Energy +6.1 meV/atom above DFT's lowest, where the learned potential had +5.1 above its own lowest of these.
On the final k-mesh, 3×2×2, the largest force is 0.036 eV/Å.
The gap is 1.74 eV, and the smallest direct one 1.75 eV.
The valence top lies at k = (0.000, 0.500, 0.500) in the calculated cell's axes, and is 100% Br p. Its inverse masses along x, y and z are 0.32, 0.61 and 0.02 per electron mass.
The conduction bottom lies at k = (0.000, 0.000, 0.000) in the calculated cell's axes, and is 61% Br p and 31% Pb s. Its inverse masses along x, y and z are 1.08, 0.18 and 0.01 per electron mass.
The relaxation and the bands in r²SCAN+rVV10 took 11776 s on 16 CPU cores (Intel(R) Xeon(R) Processor).
In our DFT code, on that code's own k-mesh, r²SCAN without rVV10 gives a gap of 1.76 eV and the hybrid with 28.8% exact exchange 3.62 eV. That share is 1/ε∞, with ε∞ = 3.47 from r²SCAN's linear response for F1-1, since this one's own ε∞ wasn't calculated. Adding the shift gives 3.60 eV.

S271, an ordered state, has 45 atoms in the cell that was calculated.
Relaxed:
Cm; a 23.738, b 7.941, c 17.101, α 90.0, β 103.4, γ 90.0
Ti 2a 0.672 0.000 0.002
Ti 2a 0.894 0.500 0.335
Ti 2a 0.561 0.500 0.335
Ti 2a 0.783 0.000 0.671
Ti 2a 0.505 0.500 0.002
Ti 2a 0.727 0.000 0.336
Sn 2a 0.951 0.500 0.669
Sn 2a 0.838 0.500 0.002
Pb 2a 0.614 0.500 0.668
Br 4b 0.518 0.260 0.082
Br 2a 0.579 0.000 0.921
Br 4b 0.853 0.753 0.087
Br 2a 0.907 0.500 0.915
Br 4b 0.741 0.761 0.416
Br 2a 0.800 0.500 0.255
Br 4b 0.574 0.740 0.416
Br 2a 0.627 0.500 0.255
Br 4b 0.965 0.251 0.757
Br 2a 0.522 0.000 0.584
Br 4b 0.797 0.237 0.752
Br 2a 0.852 0.500 0.585
Br 4b 0.685 0.760 0.082
Br 2a 0.740 0.500 0.916
Br 2a 0.571 0.500 0.921
Br 4b 0.907 0.261 0.415
Br 2a 0.967 0.000 0.255
Br 2a 0.794 0.000 0.255
Br 4b 0.631 0.244 0.760
Br 2a 0.689 0.500 0.581
Br 2a 0.511 0.500 0.580
Br 2a 0.912 0.000 0.920
Br 2a 0.737 0.000 0.920
Br 2a 0.634 0.000 0.255
Br 2a 0.961 0.500 0.256
Br 2a 0.849 0.000 0.590
Br 2a 0.689 0.000 0.591
Ti has 4 Br at 2.32–2.33 Å; Sn has 4 Br at 2.45–2.46 Å; Pb has 4 Br at 2.55 Å.
By those neighbours, no two Ti share an anion; no two Sn share an anion; no two Pb share an anion. All the bonds between cations and anions together form isolated groups.
Volume 34.85 Å³/atom. Energy +6.2 meV/atom above DFT's lowest, where the learned potential had +5.2 above its own lowest of these.
On the final k-mesh, 3×2×2, the largest force is 0.037 eV/Å.
The gap is 1.73 eV, and the smallest direct one 1.74 eV.
The valence top lies at k = (0.000, 0.500, 0.000) in the calculated cell's axes, and is 99% Br p. Its inverse masses along x, y and z are 0.61, 0.30 and 0.04 per electron mass.
The conduction bottom lies at k = (0.000, 0.000, 0.000) in the calculated cell's axes, and is 61% Br p and 31% Pb s. Its inverse masses along x, y and z are 0.07, 1.06 and 0.00 per electron mass.
The relaxation and the bands in r²SCAN+rVV10 took 7443 s on 16 CPU cores (AMD EPYC).
In our DFT code, on that code's own k-mesh, r²SCAN without rVV10 gives a gap of 1.75 eV and the hybrid with 28.8% exact exchange 3.64 eV. That share is 1/ε∞, with ε∞ = 3.47 from r²SCAN's linear response for F1-1, since this one's own ε∞ wasn't calculated. Adding the shift gives 3.62 eV.

S272, an ordered state of polymorph S276, has 45 atoms in the cell that was calculated.
Relaxed:
P1; a 10.720, b 13.316, c 13.692, α 110.0, β 102.3, γ 111.5
Ti 0.914 0.544 0.001
Ti 0.357 0.322 0.001
Ti 0.246 0.875 0.667
Ti 0.689 0.653 0.665
Ti 0.132 0.435 0.334
Ti 0.581 0.210 0.333
Sn 0.795 0.103 0.668
Sn 0.022 0.988 0.334
Pb 0.458 0.770 0.999
Br 0.186 0.407 0.493
Br 0.021 0.240 0.668
Br 0.347 0.566 0.825
Br 0.247 0.135 0.001
Br 0.569 0.456 0.162
Br 0.410 0.295 0.841
Br 0.199 0.402 0.001
Br 0.807 0.358 0.002
Br 0.794 0.344 0.493
Br 0.968 0.516 0.842
Br 0.088 0.956 0.668
Br 0.627 0.188 0.668
Br 0.520 0.738 0.173
Br 0.346 0.568 0.334
Br 0.685 0.905 0.501
Br 0.581 0.467 0.666
Br 0.901 0.788 0.826
Br 0.741 0.627 0.505
Br 0.530 0.733 0.666
Br 0.139 0.688 0.665
Br 0.127 0.677 0.161
Br 0.299 0.849 0.507
Br 0.422 0.290 0.334
Br 0.972 0.514 0.334
Br 0.853 0.075 0.837
Br 0.695 0.912 0.000
Br 0.026 0.249 0.174
Br 0.909 0.791 0.334
Br 0.247 0.131 0.503
Br 0.078 0.962 0.165
Br 0.854 0.073 0.334
Br 0.475 0.024 0.334
Br 0.460 0.008 0.826
Br 0.634 0.184 0.174
Br 0.754 0.623 0.000
Br 0.283 0.858 0.000
Ti has 4 Br at 2.31–2.32 Å; Sn has 4 Br at 2.45–2.46 Å; Pb has 4 Br at 2.55 Å.
By those neighbours, no two Ti share an anion; no two Sn share an anion; no two Pb share an anion. All the bonds between cations and anions together form isolated groups.
Volume 35.01 Å³/atom. Energy +6.3 meV/atom above DFT's lowest, where the learned potential had +5.2 above its own lowest of these.
On the final k-mesh, 3×2×2, the largest force is 0.026 eV/Å.
The gap is 1.86 eV, and the smallest direct one 1.88 eV.
The valence top lies at k = (0.333, 0.500, 0.000) in the calculated cell's axes, and is 100% Br p. Its inverse masses along x, y and z are 0.14, 0.30 and 0.42 per electron mass.
The conduction bottom lies at k = (0.000, 0.000, 0.000) in the calculated cell's axes, and is 62% Br p and 31% Pb s. Its inverse masses along x, y and z are 0.18, 0.14 and 0.27 per electron mass.
The relaxation and the bands in r²SCAN+rVV10 took 2982 s on 16 CPU cores (AMD EPYC).
In our DFT code, on that code's own k-mesh, r²SCAN without rVV10 gives a gap of 1.86 eV and the hybrid with 28.8% exact exchange 3.78 eV. That share is 1/ε∞, with ε∞ = 3.47 from r²SCAN's linear response for F1-1, since this one's own ε∞ wasn't calculated. Adding the shift gives 3.78 eV.

S276, an ordered state, has 45 atoms in the cell that was calculated.
Relaxed:
Cm; a 13.720, b 23.774, c 10.696, α 90.0, β 115.3, γ 90.0
Ti 2a 0.456 0.000 0.371
Ti 2a 0.678 0.000 0.036
Ti 4b 0.457 0.666 0.372
Ti 4b 0.679 0.667 0.036
Sn 4b 0.230 0.667 0.692
Pb 2a 0.229 0.000 0.687
Br 4b 0.844 0.750 0.781
Br 4b 0.092 0.666 0.781
Br 4b 0.847 0.587 0.783
Br 2a 0.865 0.000 0.113
Br 4b 0.625 0.920 0.115
Br 2a 0.598 0.000 0.797
Br 2a 0.642 0.000 0.451
Br 4b 0.904 0.754 0.452
Br 4b 0.903 0.580 0.451
Br 4b 0.377 0.666 0.132
Br 4b 0.146 0.667 0.438
Br 4b 0.865 0.667 0.115
Br 4b 0.624 0.587 0.114
Br 4b 0.625 0.747 0.115
Br 4b 0.599 0.667 0.797
Br 4b 0.644 0.666 0.452
Br 4b 0.344 0.583 0.780
Br 2a 0.087 0.000 0.783
Br 4b 0.404 0.587 0.452
Br 2a 0.376 0.000 0.131
Br 2a 0.141 0.000 0.423
Ti has 4 Br at 2.31–2.32 Å; Sn has 4 Br at 2.45–2.46 Å; Pb has 4 Br at 2.55 Å.
By those neighbours, no two Ti share an anion; no two Sn share an anion; no two Pb share an anion. All the bonds between cations and anions together form isolated groups.
Volume 35.05 Å³/atom. Energy +6.6 meV/atom above DFT's lowest, where the learned potential had +5.3 above its own lowest of these.
On the final k-mesh, 3×2×2, the largest force is 0.022 eV/Å.
The gap is 1.80 eV, and the smallest direct one 1.82 eV.
The valence top lies at k = (0.333, 0.500, 0.000) in the calculated cell's axes, and is 100% Br p. Its inverse masses along x, y and z are 0.09, 0.45 and 0.25 per electron mass.
The conduction bottom lies at k = (0.000, 0.000, 0.000) in the calculated cell's axes, and is 62% Br p and 30% Pb s. Its inverse masses along x, y and z are 0.72, 0.74 and -0.03 per electron mass.
The relaxation and the bands in r²SCAN+rVV10 took 7443 s on 16 CPU cores (AMD EPYC).
In our DFT code, on that code's own k-mesh, r²SCAN without rVV10 gives a gap of 1.80 eV and the hybrid with 28.8% exact exchange 3.72 eV. That share is 1/ε∞, with ε∞ = 3.47 from r²SCAN's linear response for F1-1, since this one's own ε∞ wasn't calculated. Adding the shift gives 3.72 eV.

S277, an ordered state, has 45 atoms in the cell that was calculated.
Relaxed:
Cm; a 29.907, b 7.941, c 13.294, α 90.0, β 93.1, γ 90.0
Ti 2a 0.451 0.000 0.630
Ti 2a 0.471 0.500 0.926
Ti 2a 0.118 0.000 0.297
Ti 2a 0.137 0.500 0.594
Ti 2a 0.285 0.500 0.963
Ti 2a 0.304 0.000 0.259
Sn 2a 0.320 0.500 0.548
Sn 2a 0.486 0.000 0.215
Pb 2a 0.152 0.000 0.880
Br 4b 0.016 0.761 0.917
Br 2a 0.103 0.500 0.746
Br 2a 0.263 0.500 0.407
Br 2a 0.418 0.500 0.793
Br 2a 0.398 0.000 0.497
Br 4b 0.162 0.240 0.287
Br 2a 0.249 0.500 0.114
Br 4b 0.311 0.250 0.654
Br 2a 0.395 0.500 0.486
Br 4b 0.182 0.261 0.585
Br 2a 0.269 0.000 0.411
Br 2a 0.430 0.000 0.074
Br 2a 0.084 0.500 0.461
Br 2a 0.065 0.000 0.164
Br 4b 0.329 0.740 0.953
Br 2a 0.415 0.000 0.780
Br 4b 0.478 0.750 0.321
Br 2a 0.062 0.500 0.153
Br 4b 0.348 0.761 0.250
Br 2a 0.436 0.500 0.078
Br 2a 0.094 0.000 0.733
Br 2a 0.250 0.000 0.126
Br 2a 0.232 0.500 0.830
Br 4b 0.496 0.239 0.619
Br 2a 0.082 0.000 0.447
Br 4b 0.144 0.742 0.992
Br 2a 0.231 0.000 0.817
Ti has 4 Br at 2.31–2.32 Å; Sn has 4 Br at 2.45–2.46 Å; Pb has 4 Br at 2.55 Å.
By those neighbours, no two Ti share an anion; no two Sn share an anion; no two Pb share an anion. All the bonds between cations and anions together form isolated groups.
Volume 35.03 Å³/atom. Energy +6.6 meV/atom above DFT's lowest, where the learned potential had +5.4 above its own lowest of these.
On the final k-mesh, 3×2×2, the largest force is 0.031 eV/Å.
The gap is 1.69 eV, and direct.
The valence top lies at k = (0.000, 0.500, 0.500) in the calculated cell's axes, and is 100% Br p. Its inverse masses along x, y and z are 0.48, 0.56 and 0.48 per electron mass.
The conduction bottom lies at k = (0.000, 0.500, 0.500) in the calculated cell's axes, and is 61% Br p and 31% Pb s. Its inverse masses along x, y and z are 0.17, 1.47 and 0.17 per electron mass.
The relaxation and the bands in r²SCAN+rVV10 took 6834 s on 16 CPU cores (AMD EPYC).
In our DFT code, on that code's own k-mesh, r²SCAN without rVV10 gives a gap of 1.73 eV and the hybrid with 28.8% exact exchange 3.64 eV. That share is 1/ε∞, with ε∞ = 3.47 from r²SCAN's linear response for F1-1, since this one's own ε∞ wasn't calculated. Adding the shift gives 3.59 eV.

S290, an ordered state of polymorph S294, has 45 atoms in the cell that was calculated.
Relaxed:
P1; a 12.456, b 12.474, c 12.478, α 66.3, β 66.3, γ 66.5
Ti 0.115 0.773 0.442
Ti 0.226 0.551 0.886
Ti 0.336 0.329 0.331
Ti 0.670 0.661 0.664
Ti 0.782 0.439 0.109
Ti 0.892 0.217 0.553
Sn 0.445 0.106 0.777
Sn 0.561 0.885 0.218
Pb 0.003 0.995 0.998
Br 0.523 0.195 0.359
Br 0.697 0.849 0.531
Br 0.812 0.137 0.473
Br 0.857 0.025 0.204
Br 0.644 0.965 0.803
Br 0.809 0.626 0.974
Br 0.917 0.907 0.909
Br 0.981 0.799 0.629
Br 0.758 0.742 0.247
Br 0.919 0.404 0.419
Br 0.034 0.692 0.362
Br 0.092 0.576 0.074
Br 0.858 0.528 0.690
Br 0.031 0.201 0.851
Br 0.145 0.471 0.806
Br 0.202 0.356 0.518
Br 0.969 0.306 0.136
Br 0.141 0.960 0.309
Br 0.256 0.248 0.251
Br 0.305 0.134 0.975
Br 0.079 0.084 0.579
Br 0.253 0.738 0.752
Br 0.361 0.021 0.692
Br 0.419 0.912 0.416
Br 0.208 0.847 0.028
Br 0.364 0.515 0.197
Br 0.476 0.798 0.135
Br 0.537 0.687 0.852
Br 0.302 0.639 0.469
Br 0.474 0.304 0.635
Br 0.590 0.581 0.584
Br 0.648 0.466 0.296
Br 0.413 0.417 0.913
Br 0.588 0.083 0.077
Br 0.701 0.359 0.029
Br 0.758 0.245 0.740
Ti has 4 Br at 2.32 Å; Sn has 4 Br at 2.46 Å; Pb has 4 Br at 2.55 Å.
By those neighbours, no two Ti share an anion; no two Sn share an anion; no two Pb share an anion. All the bonds between cations and anions together form isolated groups.
Volume 34.66 Å³/atom. Energy +8.6 meV/atom above DFT's lowest, where the learned potential had +7.3 above its own lowest of these.
On the final k-mesh, 2×2×2, the largest force is 0.005 eV/Å.
The gap is 1.77 eV, and direct to within 0.005 eV.
The valence top lies at k = (0.500, 0.500, 0.000) in the calculated cell's axes, and is 100% Br p. Its inverse masses along x, y and z are 0.57, 0.07 and 0.55 per electron mass.
The conduction bottom lies at k = (0.000, 0.000, 0.500) in the calculated cell's axes, and is 62% Br p and 31% Pb s. Its inverse masses along x, y and z are 0.03, 0.03 and 0.07 per electron mass.
The relaxation and the bands in r²SCAN+rVV10 took 22794 s on 16 CPU cores (Intel(R) Xeon(R) Processor @ 2.80GHz).
In our DFT code, on that code's own k-mesh, r²SCAN without rVV10 gives a gap of 1.79 eV and the hybrid with 28.8% exact exchange 3.69 eV. That share is 1/ε∞, with ε∞ = 3.47 from r²SCAN's linear response for F1-1, since this one's own ε∞ wasn't calculated. Adding the shift gives 3.67 eV.

S291, an ordered state, has 45 atoms in the cell that was calculated.
Relaxed:
P1; a 9.674, b 13.681, c 13.683, α 120.0, β 90.0, γ 90.0
Ti 0.588 0.335 0.667
Ti 0.588 0.001 0.001
Ti 0.254 0.667 0.000
Ti 0.254 0.334 0.333
Ti 0.921 0.001 0.333
Ti 0.921 0.334 0.000
Sn 0.588 0.668 0.335
Sn 0.253 0.000 0.667
Pb 0.921 0.668 0.666
Br 0.174 0.173 0.174
Br 0.175 0.493 0.332
Br 0.170 0.169 0.667
Br 0.170 0.001 0.837
Br 0.174 0.507 0.840
Br 0.174 0.667 0.160
Br 0.834 0.491 0.491
Br 0.841 0.003 0.494
Br 0.833 0.845 0.668
Br 0.834 0.668 0.842
Br 0.841 0.841 0.174
Br 0.841 0.161 0.332
Br 0.508 0.175 0.507
Br 0.508 0.495 0.668
Br 0.508 0.840 0.841
Br 0.508 0.001 0.161
Br 0.504 0.837 0.334
Br 0.504 0.667 0.504
Br 0.841 0.332 0.159
Br 0.840 0.175 0.839
Br 0.841 0.494 0.001
Br 0.828 0.001 0.001
Br 0.842 0.667 0.333
Br 0.828 0.335 0.667
Br 0.170 0.831 0.497
Br 0.175 0.334 0.494
Br 0.175 0.828 0.001
Br 0.504 0.499 0.165
Br 0.508 0.335 0.827
Br 0.508 0.161 0.000
Br 0.161 0.334 0.000
Br 0.494 0.333 0.333
Br 0.507 0.002 0.668
Br 0.494 0.667 0.000
Br 0.185 0.667 0.667
Br 0.161 0.001 0.333
Ti has 4 Br at 2.32 Å; Sn has 4 Br at 2.46 Å; Pb has 4 Br at 2.55 Å.
By those neighbours, no two Ti share an anion; no two Sn share an anion; no two Pb share an anion. All the bonds between cations and anions together form isolated groups.
Volume 34.85 Å³/atom. Energy +8.7 meV/atom above DFT's lowest, where the learned potential had +7.3 above its own lowest of these.
On the final k-mesh, 3×2×2, the largest force is 0.017 eV/Å.
The gap is 1.78 eV, and direct to within 0.005 eV.
The valence top lies at k = (0.000, 0.500, 0.500) in the calculated cell's axes, and is 100% Br p. Its inverse masses along x, y and z are 0.40, 0.48 and 0.32 per electron mass.
The conduction bottom lies at k = (0.000, 0.500, 0.000) in the calculated cell's axes, and is 62% Br p and 31% Pb s. Its inverse masses along x, y and z are 0.08, 0.09 and 0.02 per electron mass.
The relaxation and the bands in r²SCAN+rVV10 took 3561 s on 16 CPU cores (AMD EPYC).
In our DFT code, on that code's own k-mesh, r²SCAN without rVV10 gives a gap of 1.81 eV and the hybrid with 28.8% exact exchange 3.71 eV. That share is 1/ε∞, with ε∞ = 3.47 from r²SCAN's linear response for F1-1, since this one's own ε∞ wasn't calculated. Adding the shift gives 3.69 eV.

S292, an ordered state, has 45 atoms in the cell that was calculated.
Relaxed:
P1; a 10.412, b 11.114, c 15.242, α 79.2, β 75.7, γ 74.5
Ti 0.133 0.353 0.143
Ti 0.506 0.986 0.199
Ti 0.976 0.819 0.412
Ti 0.080 0.252 0.566
Ti 0.558 0.084 0.779
Ti 0.666 0.519 0.934
Sn 0.033 0.914 0.988
Sn 0.608 0.420 0.354
Pb 0.443 0.652 0.625
Br 0.533 0.275 0.488
Br 0.108 0.060 0.855
Br 0.258 0.081 0.591
Br 0.211 0.252 0.013
Br 0.688 0.307 0.219
Br 0.308 0.422 0.172
Br 0.581 0.123 0.073
Br 0.330 0.916 0.172
Br 0.428 0.091 0.327
Br 0.058 0.214 0.267
Br 0.378 0.254 0.754
Br 0.950 0.028 0.123
Br 0.247 0.570 0.604
Br 0.790 0.502 0.380
Br 0.841 0.345 0.960
Br 0.052 0.709 0.286
Br 0.644 0.467 0.647
Br 0.154 0.889 0.435
Br 0.155 0.386 0.439
Br 0.903 0.182 0.541
Br 0.003 0.360 0.693
Br 0.897 0.688 0.540
Br 0.955 0.526 0.120
Br 0.416 0.597 0.328
Br 0.856 0.831 0.956
Br 0.521 0.802 0.485
Br 0.684 0.814 0.223
Br 0.634 0.976 0.652
Br 0.224 0.738 0.017
Br 0.734 0.155 0.804
Br 0.746 0.651 0.807
Br 0.486 0.450 0.911
Br 0.590 0.628 0.061
Br 0.483 0.950 0.907
Br 0.800 0.991 0.385
Br 0.354 0.771 0.764
Ti has 4 Br at 2.32–2.33 Å; Sn has 4 Br at 2.45–2.46 Å; Pb has 4 Br at 2.55 Å.
By those neighbours, no two Ti share an anion; no two Sn share an anion; no two Pb share an anion. All the bonds between cations and anions together form isolated groups.
Volume 36.29 Å³/atom. Energy +7.7 meV/atom above DFT's lowest, where the learned potential had +7.3 above its own lowest of these.
On the final k-mesh, 3×2×2, the largest force is 0.011 eV/Å.
The gap is 2.04 eV, and the smallest direct one 2.05 eV.
The valence top lies at k = (0.000, 0.500, 0.500) in the calculated cell's axes, and is 98% Br p. Its inverse masses along x, y and z are 0.14, 0.04 and 0.29 per electron mass.
The conduction bottom lies at k = (0.000, 0.000, 0.000) in the calculated cell's axes, and is 63% Br p and 31% Pb s. Its inverse masses along x, y and z are 0.14, 0.14 and 0.05 per electron mass.
The relaxation and the bands in r²SCAN+rVV10 took 10571 s on 16 CPU cores (AMD EPYC).
In our DFT code, on that code's own k-mesh, r²SCAN without rVV10 gives a gap of 2.06 eV and the hybrid with 28.8% exact exchange 3.98 eV. That share is 1/ε∞, with ε∞ = 3.47 from r²SCAN's linear response for F1-1, since this one's own ε∞ wasn't calculated. Adding the shift gives 3.95 eV.

S293, an ordered state, has 45 atoms in the cell that was calculated.
Relaxed:
Cm; a 27.212, b 8.064, c 19.683, α 90.0, β 132.4, γ 90.0
Ti 2a 0.820 0.500 0.652
Ti 2a 0.483 0.500 0.382
Ti 2a 0.606 0.000 0.346
Ti 2a 0.780 0.500 0.942
Ti 2a 0.440 0.500 0.674
Ti 2a 0.673 0.000 0.745
Sn 2a 0.151 0.500 0.057
Sn 2a 0.508 0.500 0.075
Pb 2a 0.336 0.000 0.329
Br 4b 0.600 0.752 0.958
Br 4b 0.290 0.261 0.343
Br 2a 0.270 0.500 0.143
Br 2a 0.128 0.500 0.158
Br 4b 0.766 0.263 0.638
Br 4b 0.954 0.248 0.977
Br 2a 0.429 0.000 0.793
Br 2a 0.791 0.500 0.835
Br 4b 0.435 0.267 0.288
Br 4b 0.624 0.236 0.653
Br 2a 0.597 0.500 0.464
Br 2a 0.464 0.500 0.479
Br 4b 0.662 0.763 0.364
Br 2a 0.330 0.500 0.537
Br 2a 0.598 0.000 0.456
Br 4b 0.329 0.763 0.031
Br 2a 0.501 0.000 0.199
Br 2a 0.283 0.000 0.162
Br 4b 0.493 0.263 0.683
Br 2a 0.668 0.500 0.865
Br 2a 0.442 0.500 0.794
Br 2a 0.785 0.000 0.822
Br 2a 0.660 0.000 0.849
Br 2a 0.460 0.000 0.471
Br 2a 0.323 0.000 0.537
Br 2a 0.127 0.000 0.160
Br 2a 0.493 0.500 0.184
Ti has 4 Br at 2.31–2.32 Å; Sn has 4 Br at 2.45–2.46 Å; Pb has 4 Br at 2.55–2.56 Å.
By those neighbours, no two Ti share an anion; no two Sn share an anion; no two Pb share an anion. All the bonds between cations and anions together form isolated groups.
Volume 35.46 Å³/atom. Energy +7.7 meV/atom above DFT's lowest, where the learned potential had +7.3 above its own lowest of these.
On the final k-mesh, 3×2×2, the largest force is 0.029 eV/Å.
The gap is 1.73 eV, and the smallest direct one 1.73 eV.
The valence top lies at k = (0.000, 0.000, 0.500) in the calculated cell's axes, and is 99% Br p. Its inverse masses along x, y and z are 0.42, 0.66 and 0.51 per electron mass.
The conduction bottom lies at k = (0.000, 0.000, 0.000) in the calculated cell's axes, and is 63% Br p and 31% Pb s. Its inverse masses along x, y and z are 0.02, 1.12 and 0.08 per electron mass.
The relaxation and the bands in r²SCAN+rVV10 took 8382 s on 16 CPU cores (Intel(R) Xeon(R) Processor).
In our DFT code, on that code's own k-mesh, r²SCAN without rVV10 gives a gap of 1.79 eV and the hybrid with 28.8% exact exchange 3.69 eV. That share is 1/ε∞, with ε∞ = 3.47 from r²SCAN's linear response for F1-1, since this one's own ε∞ wasn't calculated. Adding the shift gives 3.62 eV.

S294, an ordered state, has 45 atoms in the cell that was calculated.
Relaxed:
P1; a 12.459, b 12.464, c 12.473, α 66.4, β 66.5, γ 66.4
Ti 0.895 0.236 0.907
Ti 0.561 0.903 0.573
Ti 0.450 0.459 0.795
Ti 0.227 0.570 0.240
Ti 0.006 0.681 0.684
Ti 0.117 0.125 0.463
Sn 0.673 0.350 0.350
Sn 0.341 0.014 0.018
Pb 0.782 0.790 0.129
Br 0.930 0.586 0.099
Br 0.041 0.542 0.374
Br 0.645 0.489 0.152
Br 0.758 0.434 0.436
Br 0.870 0.878 0.217
Br 0.976 0.316 0.986
Br 0.475 0.321 0.491
Br 0.092 0.258 0.275
Br 0.695 0.716 0.547
Br 0.930 0.099 0.596
Br 0.814 0.151 0.323
Br 0.868 0.370 0.720
Br 0.585 0.273 0.768
Br 0.708 0.210 0.040
Br 0.312 0.155 0.821
Br 0.425 0.099 0.103
Br 0.531 0.539 0.876
Br 0.642 0.984 0.653
Br 0.143 0.985 0.160
Br 0.755 0.938 0.923
Br 0.361 0.383 0.213
Br 0.576 0.762 0.277
Br 0.481 0.816 0.989
Br 0.534 0.038 0.386
Br 0.250 0.938 0.437
Br 0.374 0.877 0.707
Br 0.979 0.815 0.497
Br 0.086 0.761 0.765
Br 0.197 0.206 0.543
Br 0.307 0.650 0.321
Br 0.819 0.654 0.817
Br 0.422 0.594 0.609
Br 0.029 0.048 0.880
Br 0.264 0.432 0.929
Br 0.139 0.494 0.658
Br 0.201 0.703 0.053
Ti has 4 Br at 2.32 Å; Sn has 4 Br at 2.46 Å; Pb has 4 Br at 2.55–2.56 Å.
By those neighbours, no two Ti share an anion; no two Sn share an anion; no two Pb share an anion. All the bonds between cations and anions together form isolated groups.
Volume 34.66 Å³/atom. Energy +8.8 meV/atom above DFT's lowest, where the learned potential had +7.4 above its own lowest of these.
On the final k-mesh, 2×2×2, the largest force is 0.004 eV/Å.
The gap is 1.77 eV, and the smallest direct one 1.77 eV.
The valence top lies at k = (0.500, 0.000, 0.500) in the calculated cell's axes, and is 100% Br p. Its inverse masses along x, y and z are 0.58, 0.45 and 0.18 per electron mass.
The conduction bottom lies at k = (0.000, 0.500, 0.000) in the calculated cell's axes, and is 62% Br p and 31% Pb s. Its inverse masses along x, y and z are 0.06, 0.05 and 0.06 per electron mass.
The relaxation and the bands in r²SCAN+rVV10 took 11829 s on 16 CPU cores (AMD EPYC).
In our DFT code, on that code's own k-mesh, r²SCAN without rVV10 gives a gap of 1.79 eV and the hybrid with 28.8% exact exchange 3.69 eV. That share is 1/ε∞, with ε∞ = 3.47 from r²SCAN's linear response for F1-1, since this one's own ε∞ wasn't calculated. Adding the shift gives 3.67 eV.

S297, an ordered state of polymorph S291, has 45 atoms in the cell that was calculated.
Relaxed:
P1; a 9.661, b 13.700, c 13.703, α 120.0, β 90.0, γ 90.1
Ti 0.546 0.600 0.600
Ti 0.213 0.599 0.266
Ti 0.213 0.267 0.599
Ti 0.878 0.267 0.267
Ti 0.546 0.267 0.933
Ti 0.546 0.933 0.267
Sn 0.880 0.933 0.600
Sn 0.209 0.932 0.933
Pb 0.882 0.601 0.933
Br 0.794 0.936 0.770
Br 0.790 0.777 0.936
Br 0.125 0.763 0.763
Br 0.786 0.600 0.600
Br 0.465 0.932 0.426
Br 0.466 0.759 0.600
Br 0.795 0.763 0.433
Br 0.453 0.600 0.266
Br 0.127 0.934 0.103
Br 0.133 0.759 0.267
Br 0.466 0.773 0.107
Br 0.146 0.600 0.933
Br 0.466 0.599 0.759
Br 0.466 0.427 0.933
Br 0.792 0.427 0.757
Br 0.453 0.267 0.600
Br 0.134 0.598 0.425
Br 0.134 0.426 0.598
Br 0.466 0.440 0.440
Br 0.118 0.267 0.267
Br 0.792 0.598 0.107
Br 0.798 0.427 0.267
Br 0.133 0.439 0.106
Br 0.787 0.267 0.933
Br 0.132 0.267 0.759
Br 0.127 0.103 0.934
Br 0.466 0.108 0.773
Br 0.134 0.933 0.600
Br 0.798 0.266 0.426
Br 0.795 0.101 0.597
Br 0.133 0.107 0.440
Br 0.787 0.933 0.267
Br 0.467 0.267 0.093
Br 0.466 0.092 0.267
Br 0.797 0.107 0.107
Br 0.463 0.933 0.933
Ti has 4 Br at 2.32 Å; Sn has 4 Br at 2.46 Å; Pb has 4 Br at 2.55 Å.
By those neighbours, no two Ti share an anion; no two Sn share an anion; no two Pb share an anion. All the bonds between cations and anions together form isolated groups.
Volume 34.92 Å³/atom. Energy +8.9 meV/atom above DFT's lowest, where the learned potential had +7.5 above its own lowest of these.
On the final k-mesh, 3×2×2, the largest force is 0.040 eV/Å.
The gap is 1.77 eV, and the smallest direct one 1.80 eV.
The valence top lies at k = (0.000, 0.500, 0.500) in the calculated cell's axes, and is 100% Br p. Its inverse masses along x, y and z are 0.41, 0.48 and 0.33 per electron mass.
The conduction bottom lies at k = (0.000, 0.000, 0.000) in the calculated cell's axes, and is 62% Br p and 31% Pb s. Its inverse masses along x, y and z are 0.05, 0.25 and 0.24 per electron mass.
The relaxation and the bands in r²SCAN+rVV10 took 9835 s on 16 CPU cores (Intel(R) Xeon(R) Processor @ 2.80GHz).
In our DFT code, on that code's own k-mesh, r²SCAN without rVV10 gives a gap of 1.79 eV and the hybrid with 28.8% exact exchange 3.69 eV. That share is 1/ε∞, with ε∞ = 3.47 from r²SCAN's linear response for F1-1, since this one's own ε∞ wasn't calculated. Adding the shift gives 3.67 eV.

S298, an ordered state of polymorph S294, has 45 atoms in the cell that was calculated.
Relaxed:
P31m; a 13.756, b 13.756, c 9.641, α 90.0, β 90.0, γ 120.0
Ti 3c 0.333 0.333 0.254
Ti 3c 0.667 0.667 0.921
Sn 2b 0.333 0.667 0.588
Pb 1a 0.000 0.000 0.589
Br 3c 0.826 0.000 0.174
Br 6d 0.667 0.159 0.174
Br 3c 0.492 0.000 0.842
Br 6d 0.333 0.159 0.841
Br 6d 0.501 0.666 0.502
Br 3c 0.174 0.000 0.499
Br 1a 0.000 0.000 0.854
Br 2b 0.667 0.333 0.842
Br 3c 0.000 0.333 0.162
Br 3c 0.667 0.000 0.495
Ti has 4 Br at 2.32–2.33 Å; Sn has 4 Br at 2.45–2.46 Å; Pb has 4 Br at 2.55 Å.
By those neighbours, no two Ti share an anion; no two Sn share an anion; no two Pb share an anion. All the bonds between cations and anions together form isolated groups.
Volume 35.11 Å³/atom. Energy +9.3 meV/atom above DFT's lowest, where the learned potential had +7.8 above its own lowest of these.
On the final k-mesh, 3×2×2, the largest force is 0.040 eV/Å.
The gap is 1.72 eV, and the smallest direct one 1.78 eV.
The valence top lies at k = (0.000, 0.500, 0.000) in the calculated cell's axes, and is 100% Br p. Its inverse masses along x, y and z are 0.46, 0.33 and 0.38 per electron mass.
The conduction bottom lies at k = (0.000, 0.000, 0.000) in the calculated cell's axes, and is 60% Br p, 30% Pb s and 3% Br s. Its inverse masses along x, y and z are 0.87, 0.87 and 0.10 per electron mass.
The relaxation and the bands in r²SCAN+rVV10 took 7259 s on 16 CPU cores (AMD EPYC).
In our DFT code, on that code's own k-mesh, r²SCAN without rVV10 gives a gap of 1.74 eV and the hybrid with 28.8% exact exchange 3.64 eV. That share is 1/ε∞, with ε∞ = 3.47 from r²SCAN's linear response for F1-1, since this one's own ε∞ wasn't calculated. Adding the shift gives 3.62 eV.

S300, an ordered state of polymorph S293, has 45 atoms in the cell that was calculated.
Relaxed:
P1; a 8.077, b 14.296, c 15.038, α 84.9, β 74.4, γ 73.6
Ti 0.020 0.684 0.274
Ti 0.038 0.334 0.589
Ti 0.641 0.324 0.393
Ti 0.691 0.942 0.675
Ti 0.306 0.726 0.662
Ti 0.354 0.340 0.951
Sn 0.702 0.596 0.000
Sn 0.372 0.990 0.263
Pb 0.969 0.072 0.989
Br 0.855 0.134 0.154
Br 0.072 0.998 0.362
Br 0.997 0.824 0.181
Br 0.288 0.966 0.970
Br 0.802 0.858 0.537
Br 0.119 0.629 0.657
Br 0.023 0.466 0.488
Br 0.210 0.684 0.366
Br 0.822 0.483 0.870
Br 0.075 0.339 0.045
Br 0.970 0.200 0.861
Br 0.224 0.341 0.681
Br 0.528 0.468 0.475
Br 0.753 0.341 0.681
Br 0.655 0.193 0.495
Br 0.926 0.318 0.303
Br 0.468 0.201 0.862
Br 0.772 0.967 0.970
Br 0.688 0.828 0.795
Br 0.875 0.038 0.684
Br 0.492 0.837 0.178
Br 0.739 0.684 0.366
Br 0.657 0.527 0.158
Br 0.912 0.695 0.985
Br 0.194 0.816 0.795
Br 0.409 0.696 0.985
Br 0.330 0.480 0.859
Br 0.593 0.629 0.657
Br 0.135 0.545 0.184
Br 0.453 0.318 0.302
Br 0.355 0.131 0.158
Br 0.542 0.338 0.044
Br 0.151 0.190 0.507
Br 0.402 0.038 0.684
Br 0.314 0.833 0.537
Br 0.567 0.998 0.362
Ti has 4 Br at 2.32 Å; Sn has 4 Br at 2.45–2.46 Å; Pb has 4 Br at 2.55 Å.
By those neighbours, no two Ti share an anion; no two Sn share an anion; no two Pb share an anion. All the bonds between cations and anions together form isolated groups.
Volume 35.66 Å³/atom. Energy +8.4 meV/atom above DFT's lowest, where the learned potential had +7.9 above its own lowest of these.
On the final k-mesh, 3×2×2, the largest force is 0.030 eV/Å.
The gap is 1.83 eV, and the smallest direct one 1.84 eV.
The valence top lies at k = (0.000, 0.000, 0.500) in the calculated cell's axes, and is 99% Br p. Its inverse masses along x, y and z are 0.59, 0.34 and 0.43 per electron mass.
The conduction bottom lies at k = (0.000, 0.000, 0.000) in the calculated cell's axes, and is 63% Br p and 31% Pb s. Its inverse masses along x, y and z are 1.10, 0.14 and 0.14 per electron mass.
The relaxation and the bands in r²SCAN+rVV10 took 8352 s on 16 CPU cores (AMD EPYC).
In our DFT code, on that code's own k-mesh, r²SCAN without rVV10 gives a gap of 1.90 eV and the hybrid with 28.8% exact exchange 3.80 eV. That share is 1/ε∞, with ε∞ = 3.47 from r²SCAN's linear response for F1-1, since this one's own ε∞ wasn't calculated. Adding the shift gives 3.73 eV.

S355, an ordered state of polymorph S293, has 45 atoms in the cell that was calculated.
Relaxed:
Cm; a 27.661, b 8.066, c 19.992, α 90.0, β 133.7, γ 90.0
Ti 2a 0.395 0.000 0.728
Ti 2a 0.837 0.500 0.000
Ti 2a 0.331 0.000 0.329
Ti 2a 0.563 0.500 0.332
Ti 2a 0.492 0.500 0.925
Ti 2a 0.659 0.000 0.599
Sn 2a 0.504 0.500 0.601
Sn 2a 0.173 0.500 0.283
Pb 2a 0.230 0.500 0.001
Br 4b 0.350 0.763 0.637
Br 2a 0.510 0.000 0.823
Br 2a 0.872 0.500 0.819
Br 4b 0.038 0.235 0.018
Br 4b 0.386 0.763 0.003
Br 2a 0.552 0.000 0.190
Br 2a 0.350 0.000 0.127
Br 4b 0.508 0.737 0.316
Br 4b 0.369 0.763 0.312
Br 2a 0.545 0.000 0.514
Br 2a 0.374 0.000 0.478
Br 4b 0.551 0.749 0.698
Br 2a 0.669 0.500 0.481
Br 2a 0.533 0.500 0.510
Br 4b 0.707 0.237 0.690
Br 2a 0.723 0.500 0.868
Br 2a 0.516 0.500 0.834
Br 4b 0.178 0.757 0.003
Br 2a 0.215 0.000 0.213
Br 2a 0.562 0.500 0.215
Br 4b 0.224 0.743 0.385
Br 2a 0.356 0.500 0.142
Br 2a 0.197 0.500 0.187
Br 2a 0.382 0.500 0.499
Br 2a 0.676 0.000 0.500
Br 2a 0.877 0.000 0.831
Br 2a 0.711 0.000 0.856
Ti has 4 Br at 2.32–2.33 Å; Sn has 4 Br at 2.45 Å; Pb has 4 Br at 2.54–2.55 Å.
By those neighbours, no two Ti share an anion; no two Sn share an anion; no two Pb share an anion. All the bonds between cations and anions together form isolated groups.
Volume 35.83 Å³/atom. Energy +10.2 meV/atom above DFT's lowest, where the learned potential had +9.8 above its own lowest of these.
On the final k-mesh, 3×2×2, the largest force is 0.026 eV/Å.
The gap is 1.80 eV, and the smallest direct one 1.81 eV.
The valence top lies at k = (0.000, 0.000, 0.500) in the calculated cell's axes, and is 99% Br p. Its inverse masses along x, y and z are 0.34, 0.62 and 0.40 per electron mass.
The conduction bottom lies at k = (0.000, 0.000, 0.000) in the calculated cell's axes, and is 63% Br p and 31% Pb s. Its inverse masses along x, y and z are 0.04, 1.19 and 0.07 per electron mass.
The relaxation and the bands in r²SCAN+rVV10 took 7472 s on 16 CPU cores (AMD EPYC).
In our DFT code, on that code's own k-mesh, r²SCAN without rVV10 gives a gap of 1.86 eV and the hybrid with 28.8% exact exchange 3.75 eV. That share is 1/ε∞, with ε∞ = 3.47 from r²SCAN's linear response for F1-1, since this one's own ε∞ wasn't calculated. Adding the shift gives 3.70 eV.
